# The orderings of BaCaPb4Br2O5 on framework F4

The nominal charges in BaCaPb4Br2O5 are Ba +2, Ca +2, Pb +2, Br -1 and O -2. This lists ways in which its elements can be arranged on one framework, each relaxed, atoms and cell together. These energies come from a learned interatomic potential, not from DFT, and are for static structures at zero pressure.

Framework F4 was taken from state S1477. In its cell of 39 atoms, Ca, Ba and Pb share sites, which gives 371280 arrangements. With the shared sites taken as alike it has space group P1, and 1 symmetry operations map the cell on itself. 946 distinct ones were relaxed. A lattice cluster expansion proposed most of them, by importance sampling, but every energy is the potential's own. In 450 the atoms left the framework as they relaxed.

The mean cell, in Å and degrees: a 7.053, b 6.834, c 19.594, α 87.1, β 85.9, γ 89.4
Its other atoms, in fractional coordinates:
Br 0.664 0.249 0.723
Br 0.254 0.700 0.382
Br 0.630 0.717 0.196
Br 0.213 0.102 0.856
Br 0.711 0.128 0.043
Br 0.984 0.407 0.562
O 0.191 0.772 0.079
O 0.726 0.353 0.414
O 0.166 0.962 0.668
O 0.106 0.038 0.180
O 0.810 0.721 0.802
O 0.052 0.361 0.273
O 0.919 0.671 0.933
O 0.527 0.664 0.914
O 0.685 0.826 0.446
O 0.495 0.769 0.594
O 0.287 0.386 0.135
O 0.461 0.154 0.515
O 0.213 0.439 0.988
O 0.805 0.040 0.320
O 0.168 0.545 0.717
The shared sites:
1 0.734 0.908 0.888
2 0.162 0.701 0.192
3 0.554 0.503 0.504
4 0.106 0.243 0.719
5 0.826 0.702 0.349
6 0.194 0.107 0.052
7 0.825 0.196 0.214
8 0.908 0.725 0.694
9 0.444 0.573 0.046
10 0.726 0.984 0.545
11 0.957 0.571 0.041
12 0.227 0.585 0.880
13 0.527 0.098 0.393
14 0.241 0.940 0.554
15 0.405 0.758 0.707
16 0.744 0.458 0.871
17 0.004 0.222 0.380
18 0.305 0.228 0.220

Each line gives the elements on the shared sites in that order, the space group before relaxing if it isn't P1, the number of arrangements that symmetry makes the same as this one, the relaxed volume in Å³/atom, and the energy in meV per atom above the lowest state of BaCaPb4Br2O5 that the search found. These are the 100 lowest of the 946, in no order.

Pb Ca Ca Ba Ba Ba Pb Pb Pb Pb Pb Ca Pb Pb Pb Pb Pb Pb, ×1, 23.18, +61.0, left the framework
Pb Ca Ba Ba Pb Ca Pb Pb Pb Pb Pb Ba Pb Pb Ca Pb Pb Pb, ×1, 23.51, +72.0
Pb Pb Ba Ba Ba Ca Pb Pb Pb Pb Pb Ca Pb Pb Ca Pb Pb Pb, ×1, 23.30, +65.9
Pb Ca Ba Ba Pb Ca Pb Pb Pb Pb Pb Ca Pb Pb Pb Ba Pb Pb, ×1, 23.22, +69.5, left the framework
Pb Ba Ba Ca Ca Ba Pb Pb Pb Pb Pb Ca Pb Pb Pb Pb Pb Pb, ×1, 23.47, +60.2
Pb Pb Ba Ca Ba Ca Pb Pb Pb Pb Pb Ca Pb Pb Ba Pb Pb Pb, ×1, 23.47, +71.1
Pb Ca Ba Ba Ca Ba Pb Pb Pb Pb Pb Pb Pb Pb Ca Pb Pb Pb, ×1, 23.39, +73.7
Pb Ba Pb Ca Ba Ba Pb Pb Pb Pb Pb Ca Pb Pb Ca Pb Pb Pb, ×1, 23.69, +73.3, left the framework
Pb Pb Ba Ca Ba Ca Pb Pb Pb Pb Pb Ba Pb Pb Ca Pb Pb Pb, ×1, 23.96, +72.7
Pb Ca Ba Ca Ba Ba Pb Pb Pb Pb Pb Ca Pb Pb Pb Pb Pb Pb, ×1, 23.14, +62.2
Pb Ca Pb Ba Ca Ba Pb Pb Pb Pb Pb Ca Pb Pb Pb Ba Pb Pb, ×1, 23.62, +72.6, left the framework
Pb Pb Ba Ba Pb Ca Pb Pb Pb Pb Ba Ca Ca Pb Pb Pb Pb Pb, ×1, 23.53, +74.2, left the framework
Pb Ba Ca Ba Ca Ba Pb Pb Pb Pb Pb Ca Pb Pb Pb Pb Pb Pb, ×1, 23.48, +68.8
Pb Ca Ba Ba Pb Ca Pb Pb Pb Pb Pb Ca Pb Pb Ba Pb Pb Pb, ×1, 23.25, +75.9
Pb Ca Ba Ca Pb Ba Ba Pb Pb Pb Pb Ca Pb Pb Pb Pb Pb Pb, ×1, 23.42, +73.8
Pb Pb Ba Ca Ba Ca Pb Pb Pb Pb Pb Ca Pb Pb Pb Ba Pb Pb, ×1, 23.36, +70.4
Pb Ba Ba Ba Pb Ca Pb Pb Pb Pb Pb Ca Pb Pb Ca Pb Pb Pb, ×1, 23.14, +68.2
Pb Pb Ba Ba Ca Ca Pb Pb Pb Pb Pb Ca Pb Pb Ba Pb Pb Pb, ×1, 23.23, +68.0
Pb Ca Ba Ca Ca Ba Pb Pb Pb Pb Pb Ba Pb Pb Pb Pb Pb Pb, ×1, 23.80, +74.6
Pb Pb Ba Ba Pb Ca Pb Pb Pb Pb Ba Ca Pb Ca Pb Pb Pb Pb, ×1, 23.47, +74.6, left the framework
Pb Pb Ba Ba Ba Pb Pb Pb Pb Pb Ca Ca Pb Pb Ca Pb Pb Pb, ×1, 23.68, +75.5
Pb Ba Ba Ca Ca Ba Pb Pb Pb Pb Pb Pb Pb Pb Ca Pb Pb Pb, ×1, 23.51, +72.3
Pb Ca Ba Ba Ca Ba Pb Pb Pb Pb Pb Ca Pb Pb Pb Pb Pb Pb, ×1, 23.40, +56.4
Pb Ba Ba Ca Pb Ba Pb Pb Pb Pb Pb Ca Pb Pb Ca Pb Pb Pb, ×1, 23.44, +60.5
Pb Ca Ba Ba Ca Ca Pb Pb Pb Pb Pb Ba Pb Pb Pb Pb Pb Pb, ×1, 23.61, +72.5
Pb Ca Ba Ba Pb Ca Pb Pb Pb Pb Pb Ca Pb Ba Pb Pb Pb Pb, ×1, 23.11, +75.2
Pb Pb Ca Ba Ca Ba Pb Pb Pb Pb Pb Ca Pb Pb Pb Ba Pb Pb, ×1, 23.27, +70.0, left the framework
Pb Ba Ba Ba Ca Pb Pb Pb Pb Pb Ca Ca Pb Pb Pb Pb Pb Pb, ×1, 23.58, +70.5, left the framework
Pb Ba Ba Ca Ba Ca Pb Pb Pb Pb Pb Ca Pb Pb Pb Pb Pb Pb, ×1, 23.29, +67.9
Pb Pb Ba Ba Ca Ca Ba Pb Pb Pb Pb Ca Pb Pb Pb Pb Pb Pb, ×1, 23.18, +71.9
Pb Pb Ba Ba Ca Ba Pb Pb Pb Pb Pb Ca Pb Pb Ca Pb Pb Pb, ×1, 23.36, +67.2
Pb Pb Ba Ca Ca Ba Pb Pb Pb Pb Pb Ca Pb Pb Ba Pb Pb Pb, ×1, 23.44, +74.3
Pb Ba Ca Ba Pb Ca Ba Pb Pb Pb Pb Ca Pb Pb Pb Pb Pb Pb, ×1, 23.02, +74.0
Pb Ba Ca Ba Pb Ba Pb Pb Pb Pb Pb Ca Pb Pb Ca Pb Pb Pb, ×1, 23.37, +66.0
Pb Ca Ba Ba Ba Pb Pb Pb Pb Pb Ca Ca Pb Pb Pb Pb Pb Pb, ×1, 23.89, +72.0, left the framework
Pb Pb Ba Ca Ba Ca Pb Pb Pb Pb Pb Ca Pb Ba Pb Pb Pb Pb, ×1, 23.15, +73.6
Pb Ba Ca Ba Ba Ca Pb Pb Pb Pb Pb Ca Pb Pb Pb Pb Pb Pb, ×1, 23.08, +64.2, left the framework
Pb Ba Ca Ba Ca Ca Pb Pb Pb Pb Pb Ba Pb Pb Pb Pb Pb Pb, ×1, 23.75, +74.3
Pb Pb Ba Ca Ba Ba Pb Pb Pb Pb Pb Ca Pb Pb Ca Pb Pb Pb, ×1, 23.34, +58.3
Pb Ba Ba Ba Ca Ca Pb Pb Pb Pb Pb Ca Pb Pb Pb Pb Pb Pb, ×1, 23.26, +57.4
Pb Pb Ba Ba Ba Pb Pb Pb Ca Pb Pb Ca Pb Pb Ca Pb Pb Pb, ×1, 23.60, +75.6
Pb Ca Ba Ca Ba Ca Pb Pb Pb Pb Pb Ba Pb Pb Pb Pb Pb Pb, ×1, 23.72, +74.6
Pb Ca Ba Ba Ba Ca Pb Pb Pb Pb Pb Ca Pb Pb Pb Pb Pb Pb, ×1, 23.04, +61.0
Pb Ba Ba Ca Ca Ca Pb Pb Pb Pb Pb Ba Pb Pb Pb Pb Pb Pb, ×1, 24.01, +72.7
Pb Pb Ba Ba Ba Ca Pb Pb Ca Pb Ca Pb Pb Pb Pb Pb Pb Pb, ×1, 23.84, +73.6, left the framework
Pb Ca Ba Ca Pb Ba Pb Pb Pb Pb Pb Ca Pb Pb Ba Pb Pb Pb, ×1, 23.31, +73.2
Pb Ca Ba Ba Pb Ca Ba Pb Pb Pb Pb Ca Pb Pb Pb Pb Pb Pb, ×1, 23.17, +71.7
Pb Ca Ba Ba Pb Ba Pb Pb Pb Pb Pb Ca Pb Pb Ca Pb Pb Pb, ×1, 23.47, +63.0, left the framework
Pb Pb Ca Ca Ba Ba Pb Pb Pb Pb Pb Ca Pb Pb Ba Pb Pb Pb, ×1, 23.46, +71.9
Pb Pb Ba Ba Ca Pb Pb Pb Pb Pb Ba Ca Pb Pb Ca Pb Pb Pb, ×1, 23.06, +72.7, left the framework
Pb Ca Ca Ba Pb Ba Pb Pb Pb Pb Pb Ca Pb Pb Pb Ba Pb Pb, ×1, 23.21, +68.3, left the framework
Pb Pb Ca Ba Ba Ba Pb Pb Pb Pb Pb Ca Pb Pb Ca Pb Pb Pb, ×1, 23.30, +68.8
Pb Pb Ba Ca Ba Ba Pb Pb Pb Pb Ca Ca Pb Pb Pb Pb Pb Pb, ×1, 23.63, +64.2
Ba Ca Ba Ca Pb Ba Pb Pb Pb Pb Pb Ca Pb Pb Pb Pb Pb Pb, ×1, 23.34, +73.4
Pb Ca Ba Ba Ca Pb Pb Pb Pb Pb Pb Ba Pb Pb Ca Pb Pb Pb, ×1, 24.03, +72.9
Ba Pb Ca Ca Ba Ba Pb Pb Pb Pb Pb Ca Pb Pb Pb Pb Pb Pb, ×1, 23.46, +70.0
Pb Pb Ca Ba Ba Ca Pb Pb Pb Pb Ba Ca Pb Pb Pb Pb Pb Pb, ×1, 23.24, +57.2, left the framework
Pb Pb Ba Ba Pb Ca Pb Pb Pb Pb Ca Ca Pb Pb Ba Pb Pb Pb, ×1, 23.53, +71.7, left the framework
Pb Pb Ca Ca Ca Pb Ba Pb Pb Pb Pb Ba Pb Pb Ba Pb Pb Pb, ×1, 23.29, +71.5, left the framework
Pb Pb Ba Ca Ba Ba Pb Pb Pb Pb Pb Ca Ca Pb Pb Pb Pb Pb, ×1, 23.45, +69.1
Pb Ca Ba Ba Pb Ba Pb Pb Pb Pb Ca Ca Pb Pb Pb Pb Pb Pb, ×1, 23.40, +67.4, left the framework
Pb Ba Ba Ca Pb Ba Pb Pb Pb Pb Pb Ca Pb Ca Pb Pb Pb Pb, ×1, 24.08, +72.8
Pb Pb Ca Ba Ba Ba Pb Pb Pb Pb Ca Ca Pb Pb Pb Pb Pb Pb, ×1, 23.48, +58.0, left the framework
Pb Pb Ba Ba Pb Ca Pb Pb Pb Pb Ca Ca Pb Pb Pb Ba Pb Pb, ×1, 23.46, +69.9, left the framework
Ba Pb Ba Ba Pb Ca Pb Pb Pb Pb Pb Ca Pb Pb Ca Pb Pb Pb, ×1, 23.08, +75.1
Pb Ca Ba Ba Pb Ba Pb Pb Pb Pb Pb Ca Ca Pb Pb Pb Pb Pb, ×1, 23.24, +66.6
Pb Ba Pb Ba Ba Ca Pb Pb Pb Pb Ca Ca Pb Pb Pb Pb Pb Pb, ×1, 22.96, +66.4, left the framework
Pb Ba Ba Ba Ca Pb Pb Pb Pb Pb Pb Ca Pb Pb Ca Pb Pb Pb, ×1, 23.49, +71.2
Pb Pb Ba Ba Ba Ca Pb Pb Ca Pb Pb Ca Pb Pb Pb Pb Pb Pb, ×1, 23.38, +68.7
Ca Pb Ba Ba Ba Ca Pb Pb Pb Pb Pb Ca Pb Pb Pb Pb Pb Pb, ×1, 23.22, +70.0
Pb Pb Ba Ba Ca Ba Pb Pb Pb Pb Ca Ca Pb Pb Pb Pb Pb Pb, ×1, 23.31, +65.9, left the framework
Ba Ba Ba Ca Ca Ca Pb Pb Pb Pb Pb Pb Pb Pb Pb Pb Pb Pb, ×1, 23.66, +75.4
Pb Pb Ba Ba Ca Ca Pb Pb Pb Pb Ba Ca Pb Pb Pb Pb Pb Pb, ×1, 23.06, +58.3, left the framework
Ba Pb Ba Ca Ca Ba Pb Pb Pb Pb Pb Ca Pb Pb Pb Pb Pb Pb, ×1, 23.56, +73.9
Pb Pb Ba Ca Ba Ba Pb Pb Pb Pb Pb Ca Pb Ca Pb Pb Pb Pb, ×1, 23.77, +72.0
Pb Ba Ba Ba Pb Ca Pb Pb Pb Pb Pb Ca Ca Pb Pb Pb Pb Pb, ×1, 23.20, +67.2
Pb Ca Pb Ba Ba Ba Pb Pb Pb Pb Ca Ca Pb Pb Pb Pb Pb Pb, ×1, 23.28, +65.5, left the framework
Pb Pb Ca Ba Ca Ba Pb Pb Pb Pb Ba Ca Pb Pb Pb Pb Pb Pb, ×1, 23.28, +69.1, left the framework
Pb Pb Ba Ca Ba Ba Pb Pb Ca Pb Pb Ca Pb Pb Pb Pb Pb Pb, ×1, 23.23, +65.0
Ca Pb Ba Ca Ba Ba Pb Pb Pb Pb Pb Ca Pb Pb Pb Pb Pb Pb, ×1, 23.47, +70.6
Pb Ba Ba Ba Pb Ca Pb Pb Pb Pb Ca Ca Pb Pb Pb Pb Pb Pb, ×1, 23.19, +69.6, left the framework
Ca Pb Ca Ba Ba Ba Pb Pb Pb Pb Pb Ca Pb Pb Pb Pb Pb Pb, ×1, 23.46, +70.0
Pb Pb Ba Ba Ca Ca Pb Pb Ba Pb Pb Ca Pb Pb Pb Pb Pb Pb, ×1, 22.98, +72.7
Pb Ca Ba Ba Pb Ba Pb Pb Pb Pb Pb Ca Pb Pb Pb Ca Pb Pb, ×1, 23.46, +71.0, left the framework
Ba Pb Ba Ba Ca Ca Pb Pb Pb Pb Pb Ca Pb Pb Pb Pb Pb Pb, ×1, 23.01, +69.8
Pb Pb Ba Ba Ba Ca Pb Pb Pb Pb Ca Pb Pb Pb Ca Pb Pb Pb, ×1, 23.33, +73.7, left the framework
Ba Ba Ba Ca Pb Ca Pb Pb Pb Pb Pb Ca Pb Pb Pb Pb Pb Pb, ×1, 23.29, +74.9
Pb Pb Ba Ba Ba Ca Pb Pb Pb Pb Pb Ca Pb Ca Pb Pb Pb Pb, ×1, 23.22, +68.5
Pb Pb Pb Ba Ba Ca Pb Pb Pb Pb Ca Ca Pb Pb Ba Pb Pb Pb, ×1, 23.26, +73.3, left the framework
Ca Pb Ba Ba Ca Ba Pb Pb Pb Pb Pb Ca Pb Pb Pb Pb Pb Pb, ×1, 23.69, +75.6
Pb Pb Ca Ba Ba Ca Pb Pb Ba Pb Pb Ca Pb Pb Pb Pb Pb Pb, ×1, 23.09, +65.8, left the framework
Pb Pb Ba Ba Ba Ca Pb Pb Pb Pb Ca Ca Pb Pb Pb Pb Pb Pb, ×1, 23.25, +55.8, left the framework
Ba Ca Ba Ba Pb Ca Pb Pb Pb Pb Pb Ca Pb Pb Pb Pb Pb Pb, ×1, 22.98, +73.3
Pb Pb Pb Ba Ba Ca Pb Pb Pb Pb Ca Ca Pb Pb Pb Pb Ba Pb, ×1, 23.19, +68.0, left the framework
Ca Ba Ba Ca Pb Ba Pb Pb Pb Pb Pb Ca Pb Pb Pb Pb Pb Pb, ×1, 23.65, +74.6
Pb Pb Ba Ba Ba Ca Pb Pb Pb Pb Pb Ca Ca Pb Pb Pb Pb Pb, ×1, 23.22, +66.3
Pb Pb Ba Ba Pb Ba Pb Pb Pb Pb Ca Ca Pb Pb Ca Pb Pb Pb, ×1, 23.62, +71.5
Pb Pb Ba Pb Ba Ca Pb Pb Pb Pb Ca Ca Pb Pb Pb Ba Pb Pb, ×1, 23.32, +75.9, left the framework
Pb Pb Ba Ca Ba Ca Pb Pb Pb Pb Ca Ba Pb Pb Pb Pb Pb Pb, ×1, 23.92, +75.6
Pb Pb Ba Ba Ba Ca Pb Ca Pb Pb Pb Ca Pb Pb Pb Pb Pb Pb, ×1, 22.74, +75.2

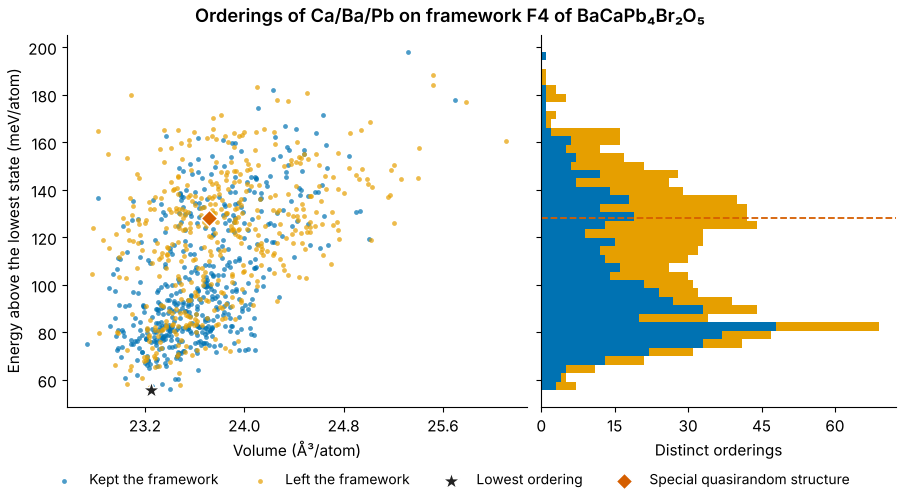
A sample of 946 orderings of Ca/Ba/Pb in the 39-atom cell of framework F4, weighted towards low energies, lies from +55.8 to +198.2 meV/atom once relaxed. The special quasirandom structure lies at +128.0. In 450 the atoms left the framework.
